# Permittivity and Born charges: Yb4Pb3Se3N12, polymorph S42

The nominal charges in Yb4Pb3Se3N12 are Yb +3, Pb +4, Se +4 and N -3.

## The electrons' response

A steady field polarises the electrons while the nuclei stay where they are. Density-functional perturbation theory gives that response, local fields included, here in HSE06 in our DFT code, starting from a mesh of 7×6×1 k-points. The cell is the one that was relaxed for the vibrations, in r²SCAN+rVV10 with a Hubbard U of 4.28 eV on Yb, and the axes are its Cartesian ones. The gap in this run is 0.70 eV. Our DFT code warns that this mesh is coarse for a field, which can put ε∞ off by several percent.

It printed the following, with the sites numbered from 0 in the order N1, N2, N3, N4, N5, N6, N7, N8, N9, N10, N11, N12, Se1, Se2, Se3, Yb1, Yb2, Yb3, Yb4, Pb1, Pb2, Pb3.

```
  ε∞ (high-frequency dielectric tensor):
        7.280007     0.000240    -0.002087
        0.000246     8.216218     0.013507
       -0.001813     0.013537     2.888463
  Born effective charges Z* (e; rows j = field, columns β = displacement):
    site 0:
        -0.02613    0.01671    0.02776
         0.00675    0.00352   -0.03638
         0.08578   -0.11487   -0.01655
    site 1:
        -0.01358    0.00120   -0.02726
        -0.00397    0.00094   -0.03799
        -0.08146   -0.10378   -0.03421
    site 2:
        -4.58530   -0.00249   -0.00137
        -0.00132   -4.05532   -0.03177
        -0.00214    0.00495   -1.23496
    site 3:
        -3.61661    0.00052    0.00096
         0.00096   -4.28059    0.00111
        -0.00159   -0.01524   -1.48260
    site 4:
        -0.00063    0.00454    0.00080
         0.00513    0.00065    0.00024
        -0.00268    0.00133    0.00057
    site 5:
        -0.00088   -0.00500   -0.00006
        -0.00476    0.00169    0.00232
         0.00537    0.00788    0.00065
    site 6:
        -0.00039   -0.00410    0.00008
        -0.00572   -0.00073   -0.00180
        -0.00577   -0.00578    0.00052
    site 7:
        -0.00065    0.00455   -0.00091
         0.00529    0.00029   -0.00046
         0.00215   -0.00223    0.00058
    site 8:
        -3.45101    0.00160   -0.00002
         0.00058   -3.94349    0.19759
        -0.00160    0.00217   -1.25145
    site 9:
        -3.64818    0.00019    0.00049
        -0.00074   -4.21826   -0.03306
        -0.00174    0.00696   -1.42453
    site 10:
        -0.02212   -0.01035    0.02611
        -0.00650    0.00183    0.03657
         0.08022    0.10451   -0.02378
    site 11:
        -0.00824   -0.00896   -0.02961
         0.00432   -0.00135    0.03849
        -0.08712    0.11287   -0.04330
    site 12:
        -4.70144   -0.00720   -0.00391
        -0.00094   -5.76464   -0.19948
        -0.00012   -0.01012   -0.63244
    site 13:
        -4.54551    0.01043   -0.00200
         0.00037   -5.45423    0.02309
        -0.00205   -0.00609   -0.66635
    site 14:
        -4.03348    0.00012   -0.00148
         0.00022   -4.33172    0.00022
        -0.00266   -0.00250   -0.75815
    site 15:
         4.58333    0.00040    0.00144
        -0.00062    3.81103   -0.00119
         0.00276   -0.00905    1.01991
    site 16:
         4.97659   -0.00026    0.00372
         0.00186    3.47080    0.05735
         0.00260    0.01047    0.88119
    site 17:
         4.39756   -0.00031    0.00087
        -0.00031    4.11271    0.00401
         0.00260    0.01527    1.12905
    site 18:
         3.17309    0.00063   -0.00017
        -0.00027    4.43381   -0.05629
         0.00157   -0.00963    1.02619
    site 19:
         3.75317   -0.00640    0.00146
         0.00583    5.80474    0.01126
         0.00248    0.00043    1.12626
    site 20:
         3.92796   -0.00017   -0.00008
        -0.00027    4.44232   -0.01105
         0.00212    0.00149    1.29159
    site 21:
         3.84245    0.00435    0.00318
        -0.00589    5.96601    0.03723
         0.00127    0.01093    1.09180
  Z* charge neutrality: 1.123e-4 e pre-enforcement
```

The electronic permittivity ε∞, averaged over the crystal's symmetry, is:

```
 7.2800   0.0002  -0.0019
 0.0002   8.2162   0.0135
-0.0019   0.0135   2.8885
```

The principal values of the electronic permittivity ε∞ are 2.888, 7.280 and 8.216, with a mean of 6.128. Their square roots, 1.700, 2.698 and 2.866, are the refractive indices well below the gap and above the vibrations.

The log of the vibrations tells of the spins and the U.

With spin, this code has no perturbation theory for an electric field in r²SCAN, so that is in the hybrid HSE06, without a U, on the same structure and in the same spin order.

## Born charges

A Born charge Z*(αβ) is the dipole along α that appears for each Å that the atom moves along β, which is also the force along β in a field along α. The charges have to sum to zero over the cell. Our DFT code's raw ones missed that by 0.00011 e, which it took off itself. The printed tensors come to the following in e, for one atom of each site:

| Site | Atoms | Mean | Principal values of the symmetric part |
| --- | --- | --- | --- |
| N1 | 1 | -0.013 | -0.11 0.00 0.08 |
| N2 | 1 | -0.016 | -0.11 -0.01 0.07 |
| N3 | 1 | -3.292 | -4.59 -4.06 -1.23 |
| N4 | 1 | -3.127 | -4.28 -3.62 -1.48 |
| N5 | 1 | 0.000 | -0.01 0.00 0.00 |
| N6 | 1 | 0.000 | -0.01 0.00 0.01 |
| N7 | 1 | 0.000 | -0.01 0.00 0.00 |
| N8 | 1 | 0.000 | -0.01 0.00 0.00 |
| N9 | 1 | -2.882 | -3.95 -3.45 -1.25 |
| N10 | 1 | -3.097 | -4.22 -3.65 -1.42 |
| N11 | 1 | -0.015 | -0.11 -0.01 0.07 |
| N12 | 1 | -0.018 | -0.12 -0.01 0.08 |
| Se1 | 1 | -3.700 | -5.77 -4.70 -0.63 |
| Se2 | 1 | -3.555 | -5.45 -4.55 -0.67 |
| Se3 | 1 | -3.041 | -4.33 -4.03 -0.76 |
| Yb1 | 1 | 3.138 | 1.02 3.81 4.58 |
| Yb2 | 1 | 3.110 | 0.88 3.47 4.98 |
| Yb3 | 1 | 3.213 | 1.13 4.11 4.40 |
| Yb4 | 1 | 2.878 | 1.03 3.17 4.43 |
| Pb1 | 1 | 3.561 | 1.13 3.75 5.80 |
| Pb2 | 1 | 3.221 | 1.29 3.93 4.44 |
| Pb3 | 1 | 3.633 | 1.09 3.84 5.97 |

The mean Born charges are -1.04 on N (nominally -3), -3.43 on Se (nominally +4), +3.08 on Yb (nominally +3) and +3.47 on Pb (nominally +4). A Born charge differs from the ion's own charge because electrons shift along the bonds as their lengths change. The nominal charges are only those assumed for the formula, and needn't be the ions' own.

## The lattice's part

In a slow field the ions move too, along the modes that were calculated for the vibrations at Γ. A mode with the mass-weighted eigenvector e has the dipole p(α) = Σ Z*(αβ) e(β)/√m, summed over the atoms, and adds 4π(e²/4πε₀) p(α) p(β)/(V ω²) to the permittivity, where e²/4πε₀ = 14.400 eV Å.

For the mode that adds most, at 52 cm⁻¹ (A), |p|² is 0.55374 e²/amu, ω² is 0.00990 eV/Å²/amu and V is 468.26 Å³. So it adds 4π × 14.400 × 0.55374/(468.26 × 0.00990) = 21.610 to the trace, or 7.203 to the mean. All the real modes that carry a dipole follow.

| cm⁻¹ | Symmetry | Dipole p (e/√amu) | Δε xx | yy | zz | yz | xz | xy | Mean |
| --- | --- | --- | --- | --- | --- | --- | --- | --- | --- |
| 11.1 | A | 0.0618 -0.0035 0.0000 | 3.230 | 0.010 | 0.000 | 0.000 | 0.001 | -0.181 | 1.080 |
| 19.7 | A | 0.0012 0.0091 -0.0005 | 0.000 | 0.023 | 0.000 | -0.001 | 0.000 | 0.003 | 0.008 |
| 21.1 | A | -0.0002 0.0043 -0.0002 | 0.000 | 0.004 | 0.000 | 0.000 | 0.000 | 0.000 | 0.001 |
| 23.1 | A | -0.0006 -0.0357 0.0001 | 0.000 | 0.251 | 0.000 | -0.001 | 0.000 | 0.004 | 0.084 |
| 30.1 | A | 0.0292 -0.0357 -0.0005 | 0.099 | 0.148 | 0.000 | 0.002 | -0.002 | -0.121 | 0.083 |
| 32.0 | A | -0.0034 0.0247 -0.0081 | 0.001 | 0.062 | 0.007 | -0.020 | 0.003 | -0.009 | 0.023 |
| 36.2 | A | 0.0381 0.0166 -0.0005 | 0.116 | 0.022 | 0.000 | -0.001 | -0.002 | 0.051 | 0.046 |
| 40.0 | A | -0.0005 -0.0270 -0.0147 | 0.000 | 0.048 | 0.014 | 0.026 | 0.000 | 0.001 | 0.021 |
| 41.4 | A | 0.0300 0.1452 0.0015 | 0.055 | 1.295 | 0.000 | 0.013 | 0.003 | 0.268 | 0.450 |
| 43.4 | A | 0.1156 -0.0236 0.0007 | 0.745 | 0.031 | 0.000 | -0.001 | 0.004 | -0.152 | 0.259 |
| 44.8 | A | 0.0079 -0.0602 -0.0027 | 0.003 | 0.190 | 0.000 | 0.009 | -0.001 | -0.025 | 0.065 |
| 49.2 | A | -0.1633 0.0204 0.0003 | 1.158 | 0.018 | 0.000 | 0.000 | -0.002 | -0.145 | 0.392 |
| 50.1 | A | 0.0062 0.4090 -0.0002 | 0.002 | 7.009 | 0.000 | -0.003 | 0.000 | 0.106 | 2.337 |
| 51.9 | A | -0.0025 0.7441 0.0022 | 0.000 | 21.609 | 0.000 | 0.065 | 0.000 | -0.071 | 7.203 |
| 56.7 | A | -0.0002 -0.0161 0.0023 | 0.000 | 0.008 | 0.000 | -0.001 | 0.000 | 0.000 | 0.003 |
| 60.8 | A | 0.0014 0.4083 0.0060 | 0.000 | 4.742 | 0.001 | 0.069 | 0.000 | 0.016 | 1.581 |
| 61.1 | A | -0.0026 0.6064 -0.0032 | 0.000 | 10.359 | 0.000 | -0.055 | 0.000 | -0.045 | 3.453 |
| 63.0 | A | -0.0023 -0.1704 0.0010 | 0.000 | 0.770 | 0.000 | -0.005 | 0.000 | 0.010 | 0.257 |
| 64.6 | A | 0.0275 0.0481 0.0014 | 0.019 | 0.058 | 0.000 | 0.002 | 0.001 | 0.033 | 0.026 |
| 70.3 | A | 0.0017 -0.0623 -0.0025 | 0.000 | 0.083 | 0.000 | 0.003 | 0.000 | -0.002 | 0.028 |
| 71.8 | A | -0.0056 0.0418 0.0011 | 0.001 | 0.036 | 0.000 | 0.001 | 0.000 | -0.005 | 0.012 |
| 74.9 | A | 0.0022 -0.0122 0.0175 | 0.000 | 0.003 | 0.006 | -0.004 | 0.001 | -0.001 | 0.003 |
| 76.7 | A | 0.0018 0.3756 -0.0056 | 0.000 | 2.523 | 0.001 | -0.038 | 0.000 | 0.012 | 0.841 |
| 77.3 | A | 0.0030 -0.0745 -0.0367 | 0.000 | 0.098 | 0.024 | 0.048 | -0.002 | -0.004 | 0.041 |
| 82.8 | A | -0.0192 0.0059 -0.0091 | 0.006 | 0.001 | 0.001 | -0.001 | 0.003 | -0.002 | 0.002 |
| 87.4 | A | 0.1620 -0.0053 0.0010 | 0.361 | 0.000 | 0.000 | 0.000 | 0.002 | -0.012 | 0.120 |
| 91.9 | A | 0.5031 0.0047 0.0006 | 3.150 | 0.000 | 0.000 | 0.000 | 0.003 | 0.029 | 1.050 |
| 92.3 | A | 0.1303 0.0087 -0.0004 | 0.209 | 0.001 | 0.000 | 0.000 | -0.001 | 0.014 | 0.070 |
| 94.8 | A | 0.5865 -0.0022 0.0022 | 4.025 | 0.000 | 0.000 | 0.000 | 0.015 | -0.015 | 1.342 |
| 95.3 | A | -0.1684 0.0007 0.0067 | 0.329 | 0.000 | 0.001 | 0.000 | -0.013 | -0.001 | 0.110 |
| 95.7 | A | -0.1886 0.0118 0.0017 | 0.408 | 0.002 | 0.000 | 0.000 | -0.004 | -0.025 | 0.136 |
| 96.7 | A | 0.4531 0.0004 0.0017 | 2.308 | 0.000 | 0.000 | 0.000 | 0.009 | 0.002 | 0.769 |
| 96.8 | A | -0.0750 -0.0095 0.0037 | 0.063 | 0.001 | 0.000 | 0.000 | -0.003 | 0.008 | 0.021 |
| 98.6 | A | -0.5427 -0.0025 0.0003 | 3.184 | 0.000 | 0.000 | 0.000 | -0.002 | 0.015 | 1.061 |
| 99.0 | A | -0.0083 0.0429 -0.0761 | 0.001 | 0.020 | 0.062 | -0.035 | 0.007 | -0.004 | 0.028 |
| 100.8 | A | -0.0074 -0.0747 0.0821 | 0.001 | 0.058 | 0.070 | -0.063 | -0.006 | 0.006 | 0.043 |
| 102.0 | A | 0.0010 -0.6100 -0.0103 | 0.000 | 3.759 | 0.001 | 0.063 | 0.000 | -0.006 | 1.253 |
| 107.3 | A | 0.0002 -0.0194 -0.0735 | 0.000 | 0.003 | 0.049 | 0.013 | 0.000 | 0.000 | 0.018 |
| 123.5 | A | 0.0003 -0.0142 0.0316 | 0.000 | 0.001 | 0.007 | -0.003 | 0.000 | 0.000 | 0.003 |
| 144.3 | A | 0.0176 0.0002 0.0000 | 0.002 | 0.000 | 0.000 | 0.000 | 0.000 | 0.000 | 0.001 |
| 146.9 | A | 0.0006 0.0009 0.0711 | 0.000 | 0.000 | 0.025 | 0.000 | 0.000 | 0.000 | 0.008 |
| 147.6 | A | -0.1397 -0.0001 0.0001 | 0.094 | 0.000 | 0.000 | 0.000 | 0.000 | 0.000 | 0.031 |
| 148.8 | A | -0.0002 -0.0068 0.0149 | 0.000 | 0.000 | 0.001 | 0.000 | 0.000 | 0.000 | 0.000 |
| 163.4 | A | 0.0000 -0.1564 0.0029 | 0.000 | 0.096 | 0.000 | -0.002 | 0.000 | 0.000 | 0.032 |
| 168.9 | A | 0.0000 -0.0329 -0.0007 | 0.000 | 0.004 | 0.000 | 0.000 | 0.000 | 0.000 | 0.001 |
| 183.1 | A | -0.0003 0.0086 0.0739 | 0.000 | 0.000 | 0.017 | 0.002 | 0.000 | 0.000 | 0.006 |
| 305.2 | A | -0.0014 1.5841 -0.0087 | 0.000 | 2.831 | 0.000 | -0.016 | 0.000 | -0.003 | 0.944 |
| 325.3 | A | -0.0009 -1.4489 -0.0036 | 0.000 | 2.085 | 0.000 | 0.005 | 0.000 | 0.001 | 0.695 |
| 374.7 | A | 0.2246 -0.0013 0.0000 | 0.038 | 0.000 | 0.000 | 0.000 | 0.000 | 0.000 | 0.013 |
| 380.9 | A | -2.0480 -0.0008 -0.0019 | 3.038 | 0.000 | 0.000 | 0.000 | 0.003 | 0.001 | 1.013 |
| 404.2 | A | -0.0035 0.0425 0.1363 | 0.000 | 0.001 | 0.012 | 0.004 | 0.000 | 0.000 | 0.004 |
| 414.9 | A | -0.0045 0.2550 -0.0020 | 0.000 | 0.040 | 0.000 | 0.000 | 0.000 | -0.001 | 0.013 |
| 418.4 | A | 0.1075 0.0025 0.0000 | 0.007 | 0.000 | 0.000 | 0.000 | 0.000 | 0.000 | 0.002 |
| 429.8 | A | 0.0031 0.3738 0.0071 | 0.000 | 0.079 | 0.000 | 0.001 | 0.000 | 0.001 | 0.027 |
| 439.1 | A | 0.0004 0.0112 -0.1333 | 0.000 | 0.000 | 0.010 | -0.001 | 0.000 | 0.000 | 0.003 |
| 453.7 | A | -0.3111 0.0003 0.0002 | 0.049 | 0.000 | 0.000 | 0.000 | 0.000 | 0.000 | 0.016 |
| 493.5 | A | -0.0016 -0.0165 0.5824 | 0.000 | 0.000 | 0.146 | -0.004 | 0.000 | 0.000 | 0.049 |
| 524.9 | A | -0.0010 0.0069 0.4207 | 0.000 | 0.000 | 0.068 | 0.001 | 0.000 | 0.000 | 0.023 |
| 2397.4 | A | -0.0067 0.0000 0.0706 | 0.000 | 0.000 | 0.000 | 0.000 | 0.000 | 0.000 | 0.000 |
| 2397.5 | A | 0.0005 -0.0003 0.0184 | 0.000 | 0.000 | 0.000 | 0.000 | 0.000 | 0.000 | 0.000 |
| 2411.5 | A | 0.0000 0.0003 0.0015 | 0.000 | 0.000 | 0.000 | 0.000 | 0.000 | 0.000 | 0.000 |
| 2412.7 | A | -0.0001 -0.0004 -0.0003 | 0.000 | 0.000 | 0.000 | 0.000 | 0.000 | 0.000 | 0.000 |

The mode at 9 cm⁻¹ (A) can't be told from zero, as the noise in the force constants is worth up to 11 cm⁻¹ there.

Since a mode that carries a dipole isn't safely real, the harmonic static permittivity isn't defined. ε∞ and the real modes alone give a mean of 33.33.

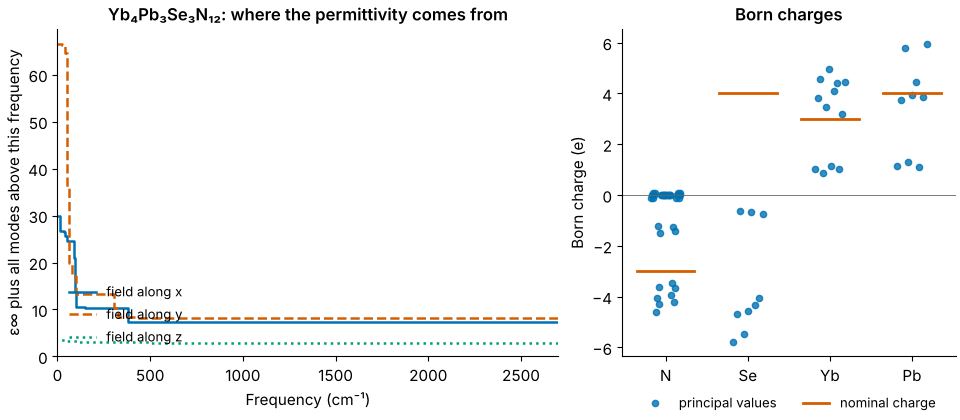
Left: the diagonal entries of the permittivity of polymorph S42 of Yb4Pb3Se3N12, as ε∞ plus what each real polar mode adds, summed from the highest mode down. Modes that aren't safely real are left out, so they don't reach a static value. Right: the three principal values of the Born charge of each site, by element.

## Longitudinal modes

A long longitudinal wave of polarisation carries its own field, which stiffens it. For a wave along the unit vector q, the dynamical matrix gains 4π(e²/4πε₀) (q·p)(q·p)′/(V q·ε∞·q) between any two polar modes. The table has the polar modes' frequencies in cm⁻¹, in order, without that field and for waves along each axis. A row needn't be one mode throughout, since the field mixes them.

| No field | q along x | q along y | q along z |
| --- | --- | --- | --- |
| 9.0 | 9.0 | 9.5 | 9.0 |
| 11.1 | 11.8 | 11.1 | 11.1 |
| 19.7 | 19.7 | 19.7 | 19.7 |
| 21.1 | 21.1 | 21.1 | 21.1 |
| 23.1 | 23.1 | 23.1 | 23.1 |
| 30.1 | 30.1 | 30.1 | 30.1 |
| 32.0 | 32.0 | 32.0 | 32.1 |
| 36.2 | 36.3 | 36.2 | 36.2 |
| 40.0 | 40.0 | 40.0 | 40.1 |
| 41.4 | 41.4 | 41.6 | 41.4 |
| 43.4 | 43.9 | 43.4 | 43.4 |
| 44.8 | 44.8 | 44.8 | 44.8 |
| 49.2 | 50.1 | 49.2 | 49.2 |
| 50.1 | 50.2 | 50.5 | 50.1 |
| 51.9 | 51.9 | 56.6 | 51.9 |
| 56.7 | 56.7 | 56.8 | 56.7 |
| 60.8 | 60.8 | 60.9 | 60.8 |
| 61.1 | 61.1 | 62.9 | 61.1 |
| 63.0 | 63.0 | 64.5 | 63.0 |
| 64.6 | 64.6 | 70.2 | 64.6 |
| 70.3 | 70.3 | 71.8 | 70.3 |
| 71.8 | 71.8 | 74.2 | 71.8 |
| 74.9 | 74.9 | 74.9 | 74.9 |
| 76.7 | 76.7 | 77.3 | 76.7 |
| 77.3 | 77.3 | 82.8 | 77.5 |
| 82.8 | 82.8 | 87.4 | 82.9 |
| 87.4 | 87.6 | 91.3 | 87.4 |
| 91.9 | 92.3 | 91.9 | 91.9 |
| 92.3 | 92.8 | 92.3 | 92.3 |
| 94.8 | 95.2 | 94.8 | 94.8 |
| 95.3 | 95.6 | 95.3 | 95.3 |
| 95.7 | 96.1 | 95.7 | 95.7 |
| 96.7 | 96.8 | 96.7 | 96.7 |
| 96.8 | 97.8 | 96.8 | 96.8 |
| 98.6 | 99.0 | 98.6 | 98.6 |
| 99.0 | 100.8 | 99.0 | 99.5 |
| 100.8 | 102.0 | 100.9 | 101.9 |
| 102.0 | 107.3 | 107.3 | 102.2 |
| 107.3 | 123.5 | 123.5 | 108.4 |
| 123.5 | 141.1 | 137.3 | 123.6 |
| 144.3 | 144.3 | 144.3 | 144.3 |
| 146.9 | 146.9 | 146.9 | 147.5 |
| 147.6 | 148.8 | 147.6 | 147.6 |
| 148.8 | 151.8 | 148.8 | 148.8 |
| 163.4 | 163.4 | 164.7 | 163.4 |
| 168.9 | 168.9 | 169.0 | 168.9 |
| 183.1 | 183.1 | 183.1 | 183.6 |
| 305.2 | 305.2 | 315.5 | 305.2 |
| 325.3 | 325.3 | 374.7 | 325.3 |
| 374.7 | 374.8 | 380.9 | 374.7 |
| 380.9 | 404.2 | 399.3 | 380.9 |
| 404.2 | 414.9 | 404.4 | 404.9 |
| 414.9 | 418.3 | 418.4 | 414.9 |
| 418.4 | 429.8 | 418.7 | 418.4 |
| 429.8 | 439.1 | 439.0 | 429.8 |
| 439.1 | 446.8 | 439.9 | 439.6 |
| 453.7 | 469.5 | 453.7 | 453.7 |
| 493.5 | 493.5 | 493.5 | 503.2 |
| 524.9 | 524.9 | 524.9 | 533.8 |
| 2397.4 | 2397.4 | 2397.4 | 2397.4 |
| 2397.5 | 2397.5 | 2397.5 | 2397.5 |
| 2411.5 | 2411.5 | 2411.5 | 2411.5 |
| 2412.7 | 2412.7 | 2412.7 | 2412.7 |

Over all directions the highest polar vibration reaches 2413 cm⁻¹, against 2413 without the field.

## Error bars

The response was calculated again on the same structure on a mesh of 5×4×1, to see how much rests on the k-points. That run printed:

```
  ε∞ (high-frequency dielectric tensor):
        7.067718     0.000204    -0.002230
        0.000197     7.832689     0.013346
       -0.001854     0.013377     2.886947
  Born effective charges Z* (e; rows j = field, columns β = displacement):
    site 0:
        -0.02595    0.01667    0.02781
         0.00650    0.00363   -0.03652
         0.08634   -0.11605   -0.01677
    site 1:
        -0.01351    0.00121   -0.02703
        -0.00413    0.00081   -0.03790
        -0.08132   -0.10401   -0.03432
    site 2:
        -4.61398   -0.00337   -0.00157
        -0.00130   -4.05785   -0.03312
        -0.00216    0.00440   -1.24085
    site 3:
        -3.63589    0.00046    0.00093
         0.00092   -4.27918    0.00200
        -0.00161   -0.01542   -1.48588
    site 4:
        -0.00062    0.00454    0.00082
         0.00513    0.00065    0.00020
        -0.00260    0.00121    0.00055
    site 5:
        -0.00087   -0.00500   -0.00004
        -0.00476    0.00170    0.00235
         0.00545    0.00801    0.00063
    site 6:
        -0.00038   -0.00410    0.00006
        -0.00573   -0.00073   -0.00184
        -0.00585   -0.00591    0.00051
    site 7:
        -0.00064    0.00455   -0.00093
         0.00529    0.00028   -0.00042
         0.00207   -0.00211    0.00057
    site 8:
        -3.45990    0.00209    0.00025
         0.00055   -3.94751    0.19225
        -0.00159    0.00121   -1.25131
    site 9:
        -3.65729    0.00020    0.00042
        -0.00071   -4.21229   -0.03315
        -0.00176    0.00690   -1.42551
    site 10:
        -0.02201   -0.01031    0.02589
        -0.00618    0.00215    0.03660
         0.08005    0.10473   -0.02388
    site 11:
        -0.00816   -0.00894   -0.02961
         0.00440   -0.00120    0.03856
        -0.08772    0.11404   -0.04324
    site 12:
        -4.71562   -0.00669   -0.00429
        -0.00068   -5.73708   -0.19054
        -0.00020   -0.00990   -0.63378
    site 13:
        -4.55161    0.01033   -0.00198
         0.00009   -5.43721    0.02169
        -0.00206   -0.00596   -0.66829
    site 14:
        -4.03879    0.00015   -0.00158
         0.00020   -4.31614   -0.00016
        -0.00266   -0.00207   -0.76598
    site 15:
         4.59929    0.00042    0.00147
        -0.00049    3.80629   -0.00201
         0.00277   -0.00909    1.01855
    site 16:
         5.01070   -0.00040    0.00417
         0.00171    3.47006    0.06065
         0.00264    0.01140    0.88102
    site 17:
         4.40741   -0.00028    0.00102
        -0.00031    4.10916    0.00481
         0.00262    0.01546    1.12973
    site 18:
         3.19206    0.00098   -0.00033
        -0.00022    4.43654   -0.05320
         0.00157   -0.00893    1.03030
    site 19:
         3.75596   -0.00634    0.00146
         0.00585    5.78678    0.01255
         0.00252    0.00031    1.12871
    site 20:
         3.93652   -0.00017    0.00005
        -0.00028    4.42964   -0.01117
         0.00212    0.00123    1.30535
    site 21:
         3.84327    0.00401    0.00301
        -0.00587    5.94151    0.02837
         0.00137    0.01056    1.09389
  Z* charge neutrality: 1.304e-4 e pre-enforcement
```

Its mean ε∞ is 5.9291, and its Born charges differ from the first run's by at most 0.035 e. Our DFT code warns that this run's mesh is coarse for a field.

The mean of ε∞ is 6.13 ± 0.20. Worked out again, it changes by 0.199 with the field's response from the other k-mesh.

By our DFT code's own warning the response is unsettled on its k-mesh, so the true error from the mesh may be several times these bars.

The error bars are numerical, and rounded up. They leave out the functional's own error, which is usually the larger, and all effects of temperature.

```
Our DFT code, HSE06 with spin, ε∞ and the Born charges: 22 atoms (P1 at rest), 5×4×1 k-points, 500 eV, 11.8 min on one NVIDIA H100 GPU
Our DFT code, HSE06 with spin, ε∞ and the Born charges on the finer mesh: 22 atoms (P1 at rest), 7×6×1 k-points, 500 eV, 20.0 min on one NVIDIA H100 GPU
```

## Limits

The static value is harmonic, at 0 K and fixed cell shape, and leaves out any conduction by ions or electrons.

Further known sources of error: the mesh of k-points or wave vectors.
